# Inelastic neutron scattering: TiRe6Si2O18, polymorph S8

The nominal charges in TiRe6Si2O18 are Ti +4, Re +4, Si +4 and O -2.

The phonons here are calculated in the learned interatomic potential that was used for the structure search.

A neutron that creates a phonon loses that phonon's energy, so the scattering at each momentum transfer Q maps the spectrum. For one mode of angular frequency ω and eigenvector e, the strength is |Σ b·exp(−Q·U·Q/2)·(Q·e)/√m|²·(n + 1)·ħ/(2ω). Σ runs over the primitive cell's N atoms, b is the natural element's coherent scattering length in pymatgen's table, U the atom's mean square displacement, m its mass and n the mode's occupation. The dynamical matrix is taken at Q with the atoms' positions in its phases, so e already holds the phase factor through which the atoms interfere. S(Q, E) is the sum of the strengths in an energy bin, averaged over the directions of Q, and divided by N and by the bin's width. Modes under 0.1 THz are left out.

## Polymorph S8

The phonons are the learned potential's, from a supercell of 3456 atoms. In each of 40 shells of Q, 0.25 1/Å thick, 100 vectors were drawn at random. The table gives S(Q, E) in thousandths of fm² per meV and atom, averaged over ranges of Q in 1/Å. Empty rows are skipped. Below the optical modes the scattering comes from few of the vectors, and is the least sure. Warming fills the low modes, but its thermal factor also weakens every one-phonon line, so the warm spectrum can lie under the cold one at high energies.

| Energy (meV) | 20 K, Q 0 to 2 | 20 K, Q 2 to 4 | 20 K, Q 4 to 6 | 20 K, Q 6 to 8 | 20 K, Q 8 to 10 | 300 K, Q 2 to 10 |
| --- | --- | --- | --- | --- | --- | --- |
| 0.0 to 2.6 | 0.1 | 0.0 | 0.3 | 1.4 | 0.1 | 4.0 |
| 2.6 to 5.3 | 0.0 | 0.6 | 4.5 | 3.7 | 6.0 | 21.2 |
| 5.3 to 7.9 | 0.1 | 0.4 | 5.7 | 4.6 | 9.0 | 20.0 |
| 7.9 to 10.5 | 0.1 | 1.8 | 4.8 | 8.1 | 24.3 | 29.6 |
| 10.5 to 13.2 | 0.2 | 3.1 | 8.8 | 16.0 | 25.8 | 34.1 |
| 13.2 to 15.8 | 0.4 | 5.5 | 12.4 | 29.8 | 38.6 | 46.6 |
| 15.8 to 18.4 | 0.5 | 8.4 | 20.8 | 47.1 | 72.1 | 71.3 |
| 18.4 to 21.1 | 0.5 | 8.8 | 23.3 | 46.8 | 65.6 | 63.4 |
| 21.1 to 23.7 | 0.7 | 7.9 | 19.0 | 42.9 | 58.0 | 51.5 |
| 23.7 to 26.3 | 0.4 | 7.0 | 14.6 | 34.5 | 50.3 | 40.5 |
| 26.3 to 29.0 | 0.8 | 6.9 | 14.7 | 35.6 | 49.2 | 37.6 |
| 29.0 to 31.6 | 0.4 | 2.7 | 6.5 | 14.0 | 21.6 | 15.3 |
| 31.6 to 34.2 | 0.1 | 1.6 | 5.4 | 7.7 | 13.3 | 8.6 |
| 34.2 to 36.9 | 0.4 | 8.0 | 22.2 | 39.7 | 59.1 | 39.0 |
| 36.9 to 39.5 | 0.4 | 7.8 | 20.2 | 33.0 | 54.3 | 34.1 |
| 39.5 to 42.1 | 0.6 | 9.5 | 25.8 | 45.0 | 72.5 | 44.2 |
| 42.1 to 44.8 | 0.9 | 12.4 | 31.8 | 56.9 | 89.2 | 53.9 |
| 44.8 to 47.4 | 1.1 | 10.1 | 24.9 | 43.1 | 71.5 | 41.5 |
| 47.4 to 50.0 | 0.7 | 5.7 | 14.6 | 26.2 | 37.6 | 22.5 |
| 50.0 to 52.7 | 0.6 | 4.1 | 10.6 | 20.8 | 29.7 | 17.3 |
| 52.7 to 55.3 | 1.1 | 5.8 | 12.9 | 23.0 | 38.7 | 21.0 |
| 55.3 to 57.9 | 0.9 | 3.1 | 7.6 | 16.0 | 24.0 | 13.0 |
| 57.9 to 60.6 | 1.2 | 5.4 | 15.8 | 28.5 | 44.0 | 24.3 |
| 60.6 to 63.2 | 1.0 | 11.6 | 31.6 | 54.4 | 84.6 | 46.7 |
| 63.2 to 65.8 | 2.1 | 13.6 | 37.0 | 65.8 | 98.0 | 54.4 |
| 65.8 to 68.5 | 0.1 | 0.4 | 1.5 | 2.2 | 5.0 | 2.3 |
| 68.5 to 71.1 | 1.4 | 7.1 | 18.0 | 33.7 | 51.0 | 27.3 |
| 71.1 to 73.7 | 0.5 | 3.0 | 9.1 | 14.5 | 24.2 | 12.7 |
| 73.7 to 76.4 | 0.7 | 7.1 | 18.7 | 32.2 | 52.4 | 27.5 |
| 76.4 to 79.0 | 2.5 | 10.1 | 26.5 | 50.9 | 78.0 | 40.9 |
| 79.0 to 81.6 | 0.0 | 0.0 | 0.0 | 0.0 | 0.1 | 0.0 |
| 81.6 to 84.2 | 0.5 | 4.3 | 11.6 | 20.7 | 32.1 | 16.7 |
| 84.2 to 86.9 | 0.2 | 1.2 | 2.9 | 5.5 | 9.6 | 4.6 |
| 86.9 to 89.5 | 0.6 | 4.9 | 11.9 | 23.2 | 35.3 | 18.2 |
| 89.5 to 92.1 | 0.3 | 3.6 | 9.4 | 17.0 | 26.9 | 13.8 |
| 92.1 to 94.8 | 0.3 | 3.9 | 9.8 | 16.7 | 25.8 | 13.6 |
| 94.8 to 97.4 | 0.1 | 1.3 | 3.3 | 5.2 | 8.4 | 4.4 |
| 97.4 to 100.0 | 0.2 | 1.5 | 3.6 | 6.3 | 10.6 | 5.3 |
| 100.0 to 102.7 | 0.9 | 4.5 | 12.6 | 24.2 | 36.7 | 18.8 |
| 102.7 to 105.3 | 1.1 | 4.9 | 13.1 | 26.6 | 39.6 | 20.2 |
| 105.3 to 107.9 | 0.3 | 1.1 | 3.0 | 5.7 | 8.4 | 4.4 |
| 107.9 to 110.6 | 0.0 | 0.1 | 0.3 | 0.6 | 0.9 | 0.5 |
| 110.6 to 113.2 | 0.0 | 0.0 | 0.0 | 0.0 | 0.0 | 0.0 |
| 113.2 to 115.8 | 1.1 | 2.4 | 7.3 | 16.0 | 24.0 | 11.9 |
| 115.8 to 118.5 | 0.1 | 0.1 | 0.7 | 1.0 | 1.8 | 0.9 |

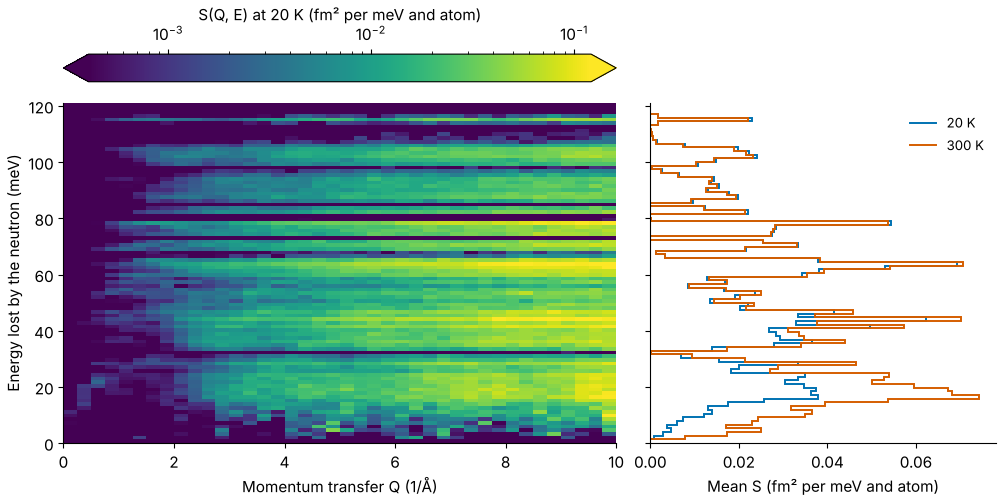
The coherent one-phonon scattering by a powder of S8 at 20 K (left, on a logarithmic scale), and its mean over Q from 2 to 10 1/Å at two temperatures (right). The speckle comes from sampling 100 vectors in each shell of Q.

These are the peaks of the mean spectrum at 20 K. A peak is a bin, 1.32 meV wide, that stands over three combined standard errors above the dip between it and any higher one. The search starts after the first bin that lies wholly above 0.1 THz, and at most the ten highest are listed.

| Energy (meV) | THz | S (fm² per meV and atom) | Standard error of S over ten batches of directions |
| --- | --- | --- | --- |
| 16.5 | 3.98 | 0.0378 | ±0.0020 |
| 28.3 | 6.84 | 0.0332 | ±0.0009 |
| 36.2 | 8.75 | 0.0365 | ±0.0011 |
| 41.5 | 10.03 | 0.0495 | ±0.0009 |
| 44.1 | 10.66 | 0.0622 | ±0.0014 |
| 46.7 | 11.30 | 0.0414 | ±0.0008 |
| 63.8 | 15.44 | 0.0693 | ±0.0008 |
| 70.4 | 17.03 | 0.0333 | ±0.0006 |
| 78.3 | 18.94 | 0.0543 | ±0.0006 |
| 102.0 | 24.67 | 0.0241 | ±0.0005 |

## Limits

The bars cover the sampling alone. Incoherent scattering, absorption, scattering by several phonons and the modes' widths are left out, as is which Q and E an instrument can reach. No separate long-range electric term is added to the phonons, so the splitting of longitudinal from transverse optical modes is missing at Γ and rough near it.
